# Infrared spectrum and reflectivity: K6CaPbSe4O12F2, polymorph F1

The nominal charges in K6CaPbSe4O12F2 are K +1, Ca +2, Pb +2, Se +4, O -2 and F -1.

The state of this polymorph that was run is F1-1.

## The lines

A vibration absorbs infrared light if it moves charge. Its dipole p is the sum over the atoms of the Born charge times the mass-weighted eigenvector over the root of the mass. The modes are from r²SCAN+rVV10 and the Born charges from r²SCAN, both in our DFT code. A line's strength, averaged over directions, is 974.88 |p|² in km/mol of cells, with p in e/√amu. For the strongest, at 710 cm⁻¹ (A), that is 974.88 × 3.35976 = 3275.4 km/mol, or 1637.7 for each of the cell's 2 formula units.

| cm⁻¹ | µm | Symmetry | Strength (km/mol per formula unit) | Share of all (%) | Share along x, y, z (%) | Kinetic energy and motion |
| --- | --- | --- | --- | --- | --- | --- |
| 12.3 | 815.1 | A | 10.1 | 0.1 | 39 6 55 | O 44%, K 27%, Se 22% |
| 23.7 | 422.6 | A | 0.0250 | 0.0 | 33 2 65 | O 44%, Se 23%, K 22% |
| 45.8 | 218.2 | A | 0.0326 | 0.0 | 56 0 44 | Pb 44%, Se 21%, O 18% |
| 49.5 | 202.1 | A | 3.22 | 0.0 | 60 36 4 | K 36%, O 31%, Se 20% |
| 49.9 | 200.2 | A | 8.82 | 0.1 | 66 16 19 | K 37%, O 23%, Pb 21% |
| 50.8 | 196.8 | A | 0.0740 | 0.0 | 99 1 0 | Pb 46%, O 31% |
| 54.1 | 184.7 | A | 0.0249 | 0.0 | 60 1 39 | Pb 48%, O 24%, Se 17% |
| 56.0 | 178.4 | A | 50.3 | 0.5 | 46 12 42 | O 52%, K 25% |
| 57.6 | 173.8 | A | 7.47 | 0.1 | 1 0 99 | K 31%, Pb 29%, O 19% |
| 61.0 | 163.9 | A | 2.39 | 0.0 | 61 0 39 | Pb 42%, O 24%, K 18% |
| 62.4 | 160.2 | A | 40.6 | 0.4 | 71 0 29 | K 38%, Pb 30%, O 20% |
| 67.0 | 149.2 | A | 18.7 | 0.2 | 86 13 1 | K 51%, O 27% |
| 68.0 | 147.0 | A | 0.683 | 0.0 | 68 2 30 | Se 37%, O 27%, K 26%; shifts SeO₃ groups |
| 72.1 | 138.7 | A | 0.511 | 0.0 | 49 3 48 | O 47%, Se 22%, K 19% |
| 72.9 | 137.2 | A | 11.9 | 0.1 | 34 29 37 | K 56%, O 27% |
| 76.0 | 131.6 | A | 0.846 | 0.0 | 0 73 27 | K 36%, O 34%, Se 25% |
| 76.7 | 130.3 | A | 3.10 | 0.0 | 4 10 87 | K 26%, Se 24%, Pb 24% |
| 77.6 | 128.8 | A | 11.2 | 0.1 | 1 96 4 | K 38%, O 29%, Se 17% |
| 78.5 | 127.4 | A | 0.230 | 0.0 | 12 10 78 | K 53%, O 26%, Se 19% |
| 80.4 | 124.4 | A | 35.8 | 0.3 | 66 33 0 | K 51%, Se 20%, O 19% |
| 80.7 | 123.9 | A | 37.2 | 0.3 | 18 0 82 | K 34%, O 30%, Se 28% |
| 81.5 | 122.7 | A | 0.942 | 0.0 | 0 25 75 | O 30%, K 29%, Se 28% |
| 84.9 | 117.8 | A | 0.484 | 0.0 | 1 10 89 | Se 36%, O 29%, K 27%; shifts SeO₃ groups |
| 86.7 | 115.3 | A | 80.1 | 0.7 | 8 8 84 | K 44%, O 24%, Se 24% |
| 88.7 | 112.8 | A | 24.1 | 0.2 | 38 46 16 | K 49%, O 24%, Se 22% |
| 89.4 | 111.8 | A | 0.242 | 0.0 | 41 37 22 | Se 36%, O 31%, K 29% |
| 91.5 | 109.3 | A | 0.168 | 0.0 | 77 3 20 | O 37%, Se 31%, K 29% |
| 94.7 | 105.6 | A | 0.427 | 0.0 | 77 3 20 | K 58%, Se 23%, O 15% |
| 95.1 | 105.1 | A | 8.72 | 0.1 | 55 2 43 | K 34%, O 28%, Se 27% |
| 95.7 | 104.5 | A | 1.60 | 0.0 | 69 12 19 | O 42%, K 40% |
| 95.8 | 104.4 | A | 12.7 | 0.1 | 17 5 78 | K 37%, O 28%, Se 28% |
| 97.7 | 102.4 | A | 20.6 | 0.2 | 9 41 50 | K 38%, O 30%, Se 27% |
| 98.2 | 101.8 | A | 43.9 | 0.4 | 14 52 34 | K 43%, O 29%, Se 21% |
| 98.9 | 101.1 | A | 55.2 | 0.5 | 91 9 1 | O 34%, K 31%, Se 21% |
| 101.2 | 98.9 | A | 0.0471 | 0.0 | 81 14 5 | O 50%, Se 22%, K 19% |
| 102.8 | 97.3 | A | 22.6 | 0.2 | 0 34 66 | K 33%, O 33%, Se 17% |
| 105.3 | 95.0 | A | 7.35 | 0.1 | 1 56 42 | K 42%, O 36% |
| 106.9 | 93.5 | A | 5.09 | 0.0 | 14 73 12 | K 38%, O 33%, Se 20% |
| 108.0 | 92.6 | A | 1.17 | 0.0 | 2 25 74 | O 37%, K 32%, Se 21% |
| 108.8 | 91.9 | A | 32.5 | 0.3 | 7 32 61 | K 53%, Se 21%, O 20% |
| 111.8 | 89.5 | A | 18.7 | 0.2 | 4 2 94 | K 58%, O 30% |
| 112.5 | 88.9 | A | 0.261 | 0.0 | 15 22 63 | K 38%, O 30%, Se 26% |
| 114.2 | 87.6 | A | 0.194 | 0.0 | 88 9 3 | O 40%, K 34% |
| 114.3 | 87.5 | A | 57.6 | 0.5 | 36 30 34 | K 56%, Se 19% |
| 116.4 | 85.9 | A | 52.5 | 0.5 | 87 4 9 | K 33%, O 31%, Se 23% |
| 118.3 | 84.5 | A | 69.3 | 0.6 | 97 0 3 | K 41%, O 25%, Se 20% |
| 120.7 | 82.8 | A | 0.421 | 0.0 | 1 14 86 | K 40%, O 33%, Se 20% |
| 121.1 | 82.6 | A | 0.0157 | 0.0 | 59 38 3 | K 43%, O 26%, Se 25% |
| 122.6 | 81.6 | A | 8.47 | 0.1 | 1 3 96 | K 46%, O 27%, Se 18% |
| 123.3 | 81.1 | A | 38.6 | 0.4 | 74 9 17 | K 51%, Se 27%, O 18% |
| 124.8 | 80.1 | A | 0.201 | 0.0 | 75 9 16 | O 43%, K 31%, Se 19% |
| 128.1 | 78.1 | A | 0.265 | 0.0 | 13 10 77 | K 42%, O 31%, Se 17% |
| 128.7 | 77.7 | A | 12.2 | 0.1 | 21 41 39 | O 52%, K 31% |
| 129.3 | 77.3 | A | 0.205 | 0.0 | 0 36 64 | O 42%, K 33% |
| 129.7 | 77.1 | A | 1.43 | 0.0 | 66 1 34 | K 60%, O 25% |
| 130.1 | 76.9 | A | 48.8 | 0.4 | 51 1 48 | K 50%, O 30% |
| 132.0 | 75.8 | A | 3.93 | 0.0 | 16 27 58 | K 55%, O 18% |
| 135.4 | 73.9 | A | 0.300 | 0.0 | 69 9 21 | K 51%, O 28%, Se 15% |
| 136.1 | 73.5 | A | 6.48 | 0.1 | 77 19 4 | O 40%, K 28% |
| 137.5 | 72.7 | A | 41.4 | 0.4 | 4 11 85 | K 51%, F 30% |
| 138.4 | 72.2 | A | 0.640 | 0.0 | 2 6 93 | K 46%, O 32% |
| 141.6 | 70.6 | A | 33.3 | 0.3 | 20 1 79 | K 60% |
| 143.5 | 69.7 | A | 103 | 0.9 | 3 3 94 | K 41%, O 32%, Se 21% |
| 143.7 | 69.6 | A | 12.3 | 0.1 | 1 1 98 | K 61%, O 20% |
| 144.8 | 69.0 | A | 3.32 | 0.0 | 25 68 7 | K 53%, O 22% |
| 146.6 | 68.2 | A | 2.68 | 0.0 | 80 8 12 | K 53%, O 22%, Se 17% |
| 147.5 | 67.8 | A | 1.67 | 0.0 | 74 1 24 | K 59%, O 23% |
| 147.9 | 67.6 | A | 63.9 | 0.6 | 87 4 8 | K 43%, O 34% |
| 150.8 | 66.3 | A | 7.22 | 0.1 | 57 18 24 | O 41%, K 38%, Se 15% |
| 151.7 | 65.9 | A | 78.9 | 0.7 | 51 20 28 | K 51%, O 28% |
| 152.5 | 65.6 | A | 0.407 | 0.0 | 4 14 83 | O 45%, K 36% |
| 155.6 | 64.3 | A | 105 | 1.0 | 69 9 22 | O 46%, K 30% |
| 159.3 | 62.8 | A | 0.861 | 0.0 | 91 8 2 | O 32%, F 28%, K 25% |
| 159.7 | 62.6 | A | 20.3 | 0.2 | 1 87 12 | K 44%, O 31% |
| 163.0 | 61.4 | A | 0.690 | 0.0 | 18 46 36 | O 38%, Se 32%, F 16% |
| 163.3 | 61.2 | A | 105 | 1.0 | 92 2 6 | O 36%, K 31%, F 19% |
| 164.6 | 60.7 | A | 0.0917 | 0.0 | 2 25 73 | O 39%, Se 24%, F 21% |
| 166.4 | 60.1 | A | 78.7 | 0.7 | 33 58 9 | O 38%, K 33%, F 16% |
| 168.9 | 59.2 | A | 341 | 3.1 | 2 70 28 | F 47%, O 24%, K 18% |
| 171.1 | 58.5 | A | 3.30 | 0.0 | 0 65 35 | O 52%, F 24% |
| 174.2 | 57.4 | A | 0.0962 | 0.0 | 45 48 6 | O 39%, K 24%, Se 24% |
| 175.4 | 57.0 | A | 62.8 | 0.6 | 87 0 13 | O 40%, K 38% |
| 178.3 | 56.1 | A | 0.341 | 0.0 | 78 18 4 | O 41%, Se 26%, F 21% |
| 179.3 | 55.8 | A | 0.371 | 0.0 | 13 79 8 | O 42%, F 27%, K 17% |
| 179.8 | 55.6 | A | 80.3 | 0.7 | 0 68 32 | O 43%, K 27%, F 16% |
| 185.0 | 54.1 | A | 0.0465 | 0.0 | 11 0 89 | K 57%, O 26% |
| 190.0 | 52.6 | A | 0.0051 | 0.0 | 47 52 1 | K 38%, F 35%, O 20% |
| 192.1 | 52.1 | A | 62.7 | 0.6 | 1 76 23 | F 35%, K 33%, O 22% |
| 198.9 | 50.3 | A | 0.0295 | 0.0 | 29 1 70 | F 60%, O 20% |
| 202.6 | 49.4 | A | 0.578 | 0.0 | 1 48 51 | O 54%, K 27% |
| 206.0 | 48.6 | A | 16.7 | 0.2 | 1 43 57 | F 31%, Ca 27%, O 22% |
| 208.9 | 47.9 | A | 24.5 | 0.2 | 4 31 65 | O 42%, F 28%, K 16% |
| 216.6 | 46.2 | A | 31.2 | 0.3 | 5 50 45 | O 33%, K 30%, F 15% |
| 219.9 | 45.5 | A | 0.0479 | 0.0 | 3 9 88 | O 53%, K 20%, F 19% |
| 232.8 | 43.0 | A | 81.5 | 0.7 | 38 1 61 | O 38%, K 32% |
| 233.6 | 42.8 | A | 3.32 | 0.0 | 45 1 53 | O 46%, K 41% |
| 246.6 | 40.6 | A | 76.7 | 0.7 | 33 64 3 | K 45%, Ca 37% |
| 255.7 | 39.1 | A | 242 | 2.2 | 43 8 49 | Ca 68%, O 20% |
| 267.0 | 37.5 | A | 58.4 | 0.5 | 17 66 17 | Ca 71%, O 17% |
| 267.8 | 37.3 | A | 24.0 | 0.2 | 69 9 22 | Ca 69%, O 19% |
| 275.2 | 36.3 | A | 308 | 2.8 | 1 98 1 | Ca 62%, O 21% |
| 339.3 | 29.5 | A | 0.0241 | 0.0 | 51 31 18 | F 89% |
| 341.1 | 29.3 | A | 0.0851 | 0.0 | 0 12 87 | O 88%; bends SeO₃ groups |
| 343.6 | 29.1 | A | 114 | 1.0 | 2 11 87 | O 85%; bends SeO₃ groups |
| 352.9 | 28.3 | A | 0.0239 | 0.0 | 48 50 2 | O 78%; bends SeO₃ groups |
| 354.3 | 28.2 | A | 0.227 | 0.0 | 21 17 63 | O 69%, F 19%; bends SeO₃ groups |
| 355.2 | 28.2 | A | 50.6 | 0.5 | 6 92 2 | O 86%; bends SeO₃ groups |
| 357.0 | 28.0 | A | 58.3 | 0.5 | 2 0 98 | O 82%; bends SeO₃ groups |
| 360.0 | 27.8 | A | 45.7 | 0.4 | 83 2 15 | O 82%; bends SeO₃ groups |
| 360.1 | 27.8 | A | 149 | 1.4 | 83 3 15 | O 80%; bends SeO₃ groups |
| 363.3 | 27.5 | A | 0.0247 | 0.0 | 52 0 48 | O 77%; bends SeO₃ groups |
| 365.1 | 27.4 | A | 14.7 | 0.1 | 1 8 91 | O 67%, F 18%; bends SeO₃ groups |
| 365.6 | 27.4 | A | 26.7 | 0.2 | 0 10 89 | O 62%, F 21%; bends SeO₃ groups |
| 367.2 | 27.2 | A | 40.4 | 0.4 | 0 31 69 | O 84%; bends SeO₃ groups |
| 371.0 | 27.0 | A | 4.65 | 0.0 | 19 4 76 | O 71%, F 18%; bends SeO₃ groups |
| 371.9 | 26.9 | A | 139 | 1.3 | 47 2 51 | O 51%, F 23%, Ca 19%; bends SeO₃ groups |
| 372.9 | 26.8 | A | 12.8 | 0.1 | 96 0 4 | O 78%; bends SeO₃ groups |
| 376.3 | 26.6 | A | 0.121 | 0.0 | 58 2 40 | O 74%, F 18%; bends SeO₃ groups |
| 383.8 | 26.1 | A | 0.0415 | 0.0 | 39 2 58 | O 88%; bends SeO₃ groups |
| 386.5 | 25.9 | A | 30.6 | 0.3 | 38 24 38 | O 74%; bends SeO₃ groups |
| 396.2 | 25.2 | A | 109 | 1.0 | 42 4 54 | F 52%, Ca 34% |
| 414.0 | 24.2 | A | 150 | 1.4 | 18 72 11 | O 72%, Se 27%; bends SeO₃ groups |
| 421.8 | 23.7 | A | 0.0018 | 0.0 | 90 7 3 | O 76%, Se 24%; bends SeO₃ groups |
| 441.0 | 22.7 | A | 100 | 0.9 | 65 30 6 | O 75%, Se 23%; bends SeO₃ groups |
| 445.4 | 22.5 | A | 8.55 | 0.1 | 10 76 15 | O 78%, Se 22%; bends SeO₃ groups |
| 445.9 | 22.4 | A | 243 | 2.2 | 7 74 19 | O 76%, Se 22%; bends SeO₃ groups |
| 449.6 | 22.2 | A | 0.0202 | 0.0 | 49 18 33 | O 78%, Se 20%; bends SeO₃ groups |
| 453.1 | 22.1 | A | 0.143 | 0.0 | 0 64 36 | O 79%, Se 20%; bends SeO₃ groups |
| 456.4 | 21.9 | A | 0.749 | 0.0 | 32 68 0 | O 77%, Se 18%; bends SeO₃ groups |
| 675.3 | 14.8 | A | 1134 | 10.3 | 16 17 67 | O 82%, Se 18%; stretches Se–O out of phase |
| 679.4 | 14.7 | A | 0.190 | 0.0 | 39 20 41 | O 82%, Se 18%; stretches Se–O out of phase |
| 710.1 | 14.1 | A | 1638 | 14.9 | 56 3 41 | O 81%, Se 19%; stretches Se–O out of phase |
| 718.2 | 13.9 | A | 0.488 | 0.0 | 20 18 62 | O 81%, Se 19%; stretches Se–O out of phase |
| 726.1 | 13.8 | A | 9.98 | 0.1 | 76 0 24 | O 82%, Se 18%; stretches Se–O out of phase |
| 728.5 | 13.7 | A | 1065 | 9.7 | 70 0 30 | O 82%, Se 18%; stretches Se–O out of phase |
| 744.5 | 13.4 | A | 607 | 5.5 | 1 5 94 | O 82%, Se 18%; stretches Se–O out of phase |
| 755.4 | 13.2 | A | 1.87 | 0.0 | 22 64 14 | O 83%, Se 17%; stretches Se–O out of phase |
| 757.2 | 13.2 | A | 680 | 6.2 | 53 45 1 | O 82%, Se 18%; stretches Se–O out of phase |
| 762.9 | 13.1 | A | 0.0238 | 0.0 | 1 98 1 | O 83%, Se 16%; stretches Se–O out of phase |
| 763.9 | 13.1 | A | 95.1 | 0.9 | 0 92 7 | O 82%, Se 18%; stretches Se–O out of phase |
| 765.9 | 13.1 | A | 0.165 | 0.0 | 88 12 0 | O 81%, Se 19%; stretches Se–O out of phase |
| 772.4 | 12.9 | A | 843 | 7.7 | 45 2 53 | O 82%, Se 17%; stretches Se–O out of phase |
| 795.5 | 12.6 | A | 0.188 | 0.0 | 78 1 21 | O 84%, Se 16%; stretches Se–O |
| 801.3 | 12.5 | A | 50.0 | 0.5 | 0 71 29 | O 84%, Se 16%; stretches Se–O |
| 805.9 | 12.4 | A | 0.342 | 0.0 | 1 40 59 | O 83%, Se 17%; stretches Se–O out of phase |
| 819.1 | 12.2 | A | 36.0 | 0.3 | 8 74 18 | O 90%; stretches Se–O symmetrically |
| 824.1 | 12.1 | A | 182 | 1.7 | 7 89 5 | O 89%; stretches Se–O |
| 827.8 | 12.1 | A | 3.77 | 0.0 | 9 81 10 | O 89%; stretches Se–O |
| 829.3 | 12.1 | A | 190 | 1.7 | 3 90 7 | O 89%; stretches Se–O symmetrically |
| 832.1 | 12.0 | A | 0.228 | 0.0 | 0 100 0 | O 89%; stretches Se–O symmetrically |
| 839.9 | 11.9 | A | 0.557 | 0.0 | 57 42 1 | O 89%; stretches Se–O |
| 842.4 | 11.9 | A | 200 | 1.8 | 11 87 2 | O 88%; stretches Se–O |
| 847.2 | 11.8 | A | 2.11 | 0.0 | 21 79 0 | O 88%; stretches Se–O |

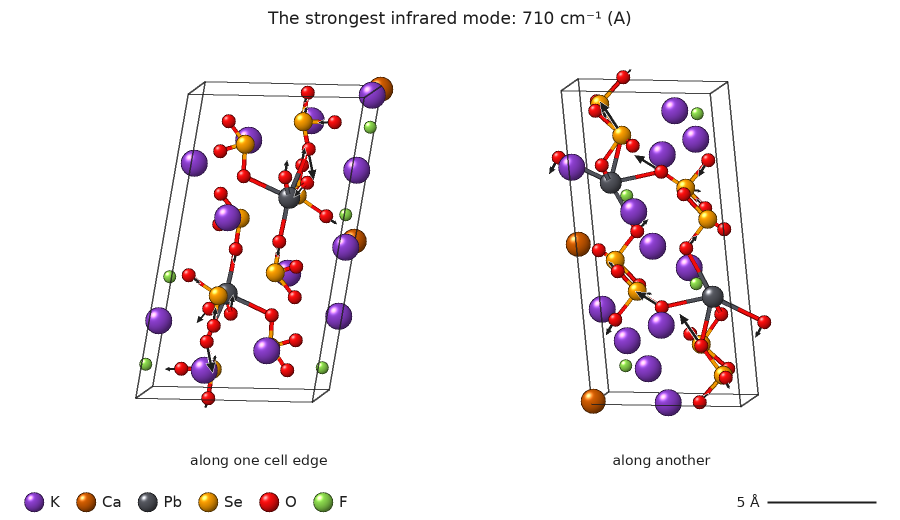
The strongest infrared mode of polymorph F1 of K6CaPbSe4O12F2, at 710 cm⁻¹ (A). Its kinetic energy and motion: O 81%, Se 19%; stretches Se–O out of phase. The arrows give the atoms' displacements, much enlarged and seen along two edges of the cell. Those under 15% of the largest are left out.

## The spectrum

A line's oscillator tensor is S(αβ) = 4π(e²/4πε₀) p(α) p(β)/V, with e²/4πε₀ = 14.400 eV Å and V = 881.24 Å³, times 521.47² to put it in cm⁻². With ε∞, from the permittivity's run, in the last row:

| cm⁻¹ | S xx | yy | zz | yz | xz | xy |
| --- | --- | --- | --- | --- | --- | --- |
| 12.3 | 450 | 67 | 637 | 206 | 535 | 173 |
| 23.7 | 1 | 0 | 2 | 0 | 1 | 0 |
| 45.8 | 2 | 0 | 2 | 0 | -2 | 0 |
| 49.5 | 222 | 133 | 14 | -43 | -55 | 172 |
| 49.9 | 664 | 158 | 188 | 172 | -353 | -324 |
| 50.8 | 8 | 0 | 0 | 0 | -1 | -1 |
| 54.1 | 2 | 0 | 1 | 0 | -1 | 0 |
| 56.0 | 2653 | 692 | 2415 | 1293 | 2531 | 1355 |
| 57.6 | 11 | 0 | 844 | -2 | -98 | 0 |
| 61.0 | 168 | 0 | 106 | 3 | 133 | 4 |
| 62.4 | 3289 | 4 | 1361 | -69 | 2116 | -108 |
| 67.0 | 1830 | 277 | 31 | -93 | -239 | 713 |
| 68.0 | 53 | 2 | 23 | 6 | 35 | 9 |
| 72.1 | 28 | 2 | 28 | 7 | 28 | 7 |
| 72.9 | 466 | 395 | 499 | 444 | 482 | 429 |
| 76.0 | 0 | 71 | 26 | 43 | 1 | 1 |
| 76.7 | 13 | 34 | 308 | 103 | 63 | 21 |
| 77.6 | 7 | 1222 | 50 | 247 | -18 | -91 |
| 78.5 | 3 | 3 | 21 | 7 | -8 | -3 |
| 80.4 | 2726 | 1369 | 4 | 77 | -109 | -1932 |
| 80.7 | 746 | 15 | 3499 | 230 | 1615 | 106 |
| 81.5 | 0 | 27 | 81 | 46 | 5 | 3 |
| 84.9 | 0 | 5 | 50 | -17 | 5 | -2 |
| 86.7 | 716 | 777 | 7684 | -2444 | 2345 | -746 |
| 88.7 | 1054 | 1279 | 433 | -744 | 675 | -1161 |
| 89.4 | 11 | 10 | 6 | -8 | 8 | -11 |
| 91.5 | 15 | 1 | 4 | 1 | 8 | 3 |
| 94.7 | 38 | 2 | 10 | 4 | 19 | 8 |
| 95.1 | 554 | 17 | 428 | -85 | -487 | 97 |
| 95.7 | 127 | 22 | 34 | -27 | -66 | 52 |
| 95.8 | 249 | 74 | 1129 | 290 | -530 | -136 |
| 97.7 | 211 | 966 | 1180 | 1068 | 499 | 452 |
| 98.2 | 706 | 2596 | 1726 | 2117 | 1104 | 1354 |
| 98.9 | 5725 | 558 | 42 | 154 | 493 | 1788 |
| 101.2 | 4 | 1 | 0 | 0 | -1 | 2 |
| 102.8 | 5 | 885 | 1704 | -1228 | 94 | -68 |
| 105.3 | 12 | 474 | 356 | 411 | 66 | 76 |
| 106.9 | 84 | 427 | 72 | 175 | 78 | 189 |
| 108.0 | 3 | 33 | 99 | 57 | 16 | 9 |
| 108.8 | 250 | 1210 | 2264 | 1655 | 752 | 550 |
| 111.8 | 87 | 36 | 2019 | 270 | 418 | 56 |
| 112.5 | 4 | 7 | 19 | -11 | 9 | -5 |
| 114.2 | 19 | 2 | 1 | 1 | -4 | -6 |
| 114.3 | 2347 | 1996 | 2255 | -2121 | 2300 | -2164 |
| 116.4 | 5204 | 269 | 536 | -380 | -1671 | 1184 |
| 118.3 | 7709 | 1 | 231 | -18 | -1333 | 107 |
| 120.7 | 0 | 7 | 41 | 16 | -4 | -1 |
| 121.1 | 1 | 1 | 0 | 0 | 0 | -1 |
| 122.6 | 7 | 32 | 930 | 173 | 81 | 15 |
| 123.3 | 3266 | 394 | 761 | 548 | -1577 | -1135 |
| 124.8 | 17 | 2 | 4 | 3 | -8 | -6 |
| 128.1 | 4 | 3 | 23 | 8 | 10 | 3 |
| 128.7 | 289 | 568 | 545 | 557 | -397 | -405 |
| 129.3 | 0 | 9 | 15 | 11 | 1 | 1 |
| 129.7 | 108 | 1 | 55 | -7 | 77 | -10 |
| 130.1 | 2868 | 65 | 2661 | 415 | 2762 | 431 |
| 132.0 | 70 | 120 | 260 | -177 | 135 | -92 |
| 135.4 | 24 | 3 | 7 | 5 | -13 | -9 |
| 136.1 | 571 | 140 | 31 | 66 | -132 | -283 |
| 137.5 | 180 | 527 | 4031 | 1457 | 852 | 308 |
| 138.4 | 1 | 4 | 68 | 17 | 10 | 2 |
| 141.6 | 767 | 36 | 3015 | -330 | -1520 | 166 |
| 143.5 | 316 | 374 | 11114 | -2040 | 1875 | -344 |
| 143.7 | 9 | 17 | 1382 | -155 | 110 | -12 |
| 144.8 | 97 | 258 | 25 | -81 | -49 | 158 |
| 146.6 | 246 | 25 | 36 | 30 | 94 | 78 |
| 147.5 | 142 | 3 | 46 | 11 | 81 | 19 |
| 147.9 | 6399 | 305 | 620 | 435 | 1991 | 1397 |
| 150.8 | 472 | 153 | 202 | 176 | -309 | -269 |
| 151.7 | 4632 | 1848 | 2564 | 2177 | -3446 | -2926 |
| 152.5 | 2 | 6 | 39 | 16 | 8 | 3 |
| 155.6 | 8315 | 1117 | 2598 | 1704 | 4648 | 3048 |
| 159.3 | 90 | 7 | 2 | -3 | 12 | -26 |
| 159.7 | 16 | 2026 | 287 | -762 | 69 | -183 |
| 163.0 | 14 | 37 | 28 | -32 | -20 | 23 |
| 163.3 | 11151 | 208 | 709 | 384 | 2811 | 1523 |
| 164.6 | 0 | 3 | 8 | 4 | -1 | -1 |
| 166.4 | 3011 | 5206 | 796 | -2036 | -1548 | 3959 |
| 168.9 | 794 | 27532 | 10754 | -17207 | -2921 | 4674 |
| 171.1 | 1 | 246 | 131 | -180 | -11 | 15 |
| 174.2 | 5 | 5 | 1 | 2 | -2 | -5 |
| 175.4 | 6275 | 5 | 910 | -68 | -2390 | 179 |
| 178.3 | 30 | 7 | 1 | -3 | 7 | -15 |
| 179.3 | 6 | 34 | 3 | 11 | -4 | -14 |
| 179.8 | 29 | 6226 | 2938 | 4277 | -293 | -426 |
| 185.0 | 1 | 0 | 5 | 0 | -2 | 0 |
| 190.0 | 0 | 0 | 0 | 0 | 0 | 0 |
| 192.1 | 96 | 5463 | 1619 | -2974 | -394 | 723 |
| 198.9 | 1 | 0 | 2 | 0 | 2 | 0 |
| 202.6 | 1 | 32 | 34 | -33 | 5 | -5 |
| 206.0 | 12 | 818 | 1084 | -942 | -113 | 98 |
| 208.9 | 109 | 881 | 1814 | -1265 | 445 | -310 |
| 216.6 | 166 | 1790 | 1624 | -1705 | -519 | 545 |
| 219.9 | 0 | 0 | 5 | -2 | -1 | 0 |
| 232.8 | 3550 | 108 | 5678 | 784 | -4490 | -620 |
| 233.6 | 172 | 5 | 203 | 31 | -187 | -29 |
| 246.6 | 2937 | 5630 | 223 | -1122 | 810 | -4066 |
| 255.7 | 12063 | 2200 | 13481 | 5446 | 12752 | 5151 |
| 267.0 | 1121 | 4437 | 1136 | -2246 | 1129 | -2230 |
| 267.8 | 1912 | 237 | 605 | -379 | 1076 | -673 |
| 275.2 | 307 | 34708 | 278 | -3109 | -293 | 3266 |
| 339.3 | 1 | 1 | 0 | 1 | -1 | -1 |
| 341.1 | 0 | 1 | 9 | -3 | 1 | 0 |
| 343.6 | 256 | 1434 | 11358 | -4036 | 1705 | -606 |
| 352.9 | 1 | 1 | 0 | 0 | 0 | 1 |
| 354.3 | 5 | 4 | 16 | -8 | -9 | 5 |
| 355.2 | 331 | 5326 | 134 | -845 | -211 | 1328 |
| 357.0 | 132 | 31 | 6517 | 451 | 927 | 64 |
| 360.0 | 4355 | 106 | 774 | -286 | -1836 | 678 |
| 360.1 | 14084 | 472 | 2472 | -1080 | -5900 | 2577 |
| 363.3 | 1 | 0 | 1 | 0 | 1 | 0 |
| 365.1 | 13 | 141 | 1529 | 464 | -142 | -43 |
| 365.6 | 2 | 322 | 2740 | 939 | -72 | -25 |
| 367.2 | 17 | 1435 | 3181 | 2137 | -236 | -158 |
| 371.0 | 103 | 23 | 407 | 98 | -205 | -49 |
| 371.9 | 7450 | 319 | 8107 | 1609 | -7771 | -1543 |
| 372.9 | 1409 | 5 | 54 | 16 | -276 | -80 |
| 376.3 | 8 | 0 | 6 | -1 | -7 | 2 |
| 383.8 | 2 | 0 | 3 | 1 | -2 | 0 |
| 386.5 | 1330 | 832 | 1345 | 1058 | -1338 | -1052 |
| 396.2 | 5230 | 553 | 6689 | 1923 | -5915 | -1700 |
| 414.0 | 3043 | 12280 | 1814 | 4720 | -2350 | -6113 |
| 421.8 | 0 | 0 | 0 | 0 | 0 | 0 |
| 441.0 | 7446 | 3395 | 644 | -1478 | 2189 | -5027 |
| 445.4 | 94 | 741 | 146 | 328 | -117 | -263 |
| 445.9 | 1882 | 20584 | 5334 | 10478 | -3168 | -6224 |
| 449.6 | 1 | 0 | 1 | -1 | 1 | -1 |
| 453.1 | 0 | 10 | 6 | 8 | 0 | 0 |
| 456.4 | 27 | 58 | 0 | -4 | -3 | 40 |
| 675.3 | 20297 | 22369 | 87248 | -44177 | -42081 | 21308 |
| 679.4 | 9 | 4 | 9 | -6 | -9 | 6 |
| 710.1 | 105556 | 5458 | 76588 | 20446 | 89913 | 24003 |
| 718.2 | 11 | 10 | 34 | 19 | 20 | 11 |
| 726.1 | 866 | 1 | 276 | -15 | -489 | 27 |
| 728.5 | 85132 | 238 | 36594 | -2953 | -55815 | 4504 |
| 744.5 | 550 | 3768 | 65191 | 15673 | -5990 | -1440 |
| 755.4 | 47 | 137 | 31 | 65 | 38 | 80 |
| 757.2 | 41535 | 35188 | 1121 | -6281 | -6824 | 38230 |
| 762.9 | 0 | 3 | 0 | 0 | 0 | 0 |
| 763.9 | 20 | 10067 | 806 | -2849 | 127 | -450 |
| 765.9 | 17 | 2 | 0 | 0 | -1 | 6 |
| 772.4 | 43825 | 1704 | 51015 | -9324 | 47283 | -8642 |
| 795.5 | 17 | 0 | 4 | -1 | 9 | -2 |
| 801.3 | 1 | 4050 | 1680 | -2609 | 45 | -70 |
| 805.9 | 0 | 16 | 23 | -19 | 3 | -2 |
| 819.1 | 336 | 3042 | 747 | 1508 | 501 | 1012 |
| 824.1 | 1389 | 18489 | 950 | -4192 | 1149 | -5067 |
| 827.8 | 40 | 351 | 42 | -121 | 41 | -118 |
| 829.3 | 553 | 19610 | 1554 | -5521 | 927 | -3294 |
| 832.1 | 0 | 26 | 0 | -1 | 0 | -1 |
| 839.9 | 36 | 27 | 0 | 4 | 4 | 31 |
| 842.4 | 2479 | 19887 | 539 | -3274 | -1156 | 7022 |
| 847.2 | 50 | 190 | 1 | -14 | -7 | 98 |
| ε∞ | 2.980 | 2.744 | 3.012 | -0.021 | -0.002 | 0.070 |

Each line is a damped oscillator, which adds S/(ω₀² − ω² − iγω) to ε∞. A harmonic calculation gives no γ, so for drawing and tabulating the curves it is set to 3 cm⁻¹ plus 2% of ω₀, which is a setting and not a result. The peaks' heights rest on that, and their areas don't. With the complex index N = √ε, the reflectivity at normal incidence is |(N − 1)/(N + 1)|² and the absorption coefficient is 4πω Im N, with ω in cm⁻¹. Where a line is strong enough for its longitudinal frequency to lie well above it compared with the damping, the real part of the permittivity along its polarisation is negative over much of the range between the two, so light of that polarisation is strongly reflected there (a reststrahlen band), with a peak reflectivity that depends on the assumed damping. The permittivity has off-diagonal entries, which mix the polarisations, so these curves from its diagonal are approximate.

| cm⁻¹ | ε xx (real, imaginary) | ε yy (real, imaginary) | ε zz (real, imaginary) | Reflectivity along x, y, z (%) | Mean absorption (cm⁻¹) |
| --- | --- | --- | --- | --- | --- |
| 10 | 18.13, 4.10 | 8.93, 0.62 | 20.25, 5.78 | 39.1 24.9 41.6 | 51.0 |
| 20 | 10.53, 0.57 | 7.88, 0.11 | 9.25, 0.73 | 28.0 22.5 25.6 | 19.0 |
| 30 | 12.42, 0.33 | 8.32, 0.10 | 11.43, 0.31 | 31.1 23.5 29.5 | 13.8 |
| 40 | 14.50, 0.66 | 8.92, 0.20 | 13.16, 0.49 | 34.1 24.8 32.3 | 31.5 |
| 50 | 17.16, 6.30 | 9.45, 1.89 | 16.58, 2.78 | 39.2 26.5 37.1 | 292 |
| 60 | 14.76, 9.54 | 8.18, 1.05 | 9.54, 6.79 | 39.6 23.5 32.2 | 606 |
| 70 | 5.91, 4.82 | 10.37, 1.61 | 12.58, 2.58 | 24.8 28.0 32.0 | 451 |
| 80 | 11.00, 10.55 | 8.36, 6.30 | 17.32, 12.21 | 38.3 30.3 43.3 | 1298 |
| 90 | 9.03, 5.03 | 6.83, 4.38 | 1.00, 9.47 | 29.1 25.0 39.3 | 1385 |
| 100 | 3.52, 12.64 | 4.17, 7.26 | 4.16, 7.81 | 42.0 30.4 31.8 | 2167 |
| 110 | 12.72, 5.36 | 4.54, 4.17 | 5.99, 8.65 | 34.0 21.5 33.4 | 1448 |
| 120 | -1.72, 15.33 | 4.57, 1.74 | 5.14, 4.32 | 51.7 15.0 22.6 | 2118 |
| 130 | 1.77, 7.20 | 6.35, 1.72 | 7.91, 7.22 | 32.5 19.7 31.5 | 1744 |
| 140 | 6.76, 4.15 | 8.18, 1.71 | 10.09, 13.20 | 24.5 23.9 41.4 | 1683 |
| 150 | 6.20, 12.90 | 10.92, 3.75 | -1.18, 7.42 | 41.0 30.4 41.0 | 2927 |
| 160 | 1.74, 10.41 | 13.68, 7.07 | 1.26, 4.16 | 39.9 36.5 23.0 | 2861 |
| 170 | -4.80, 6.15 | -5.57, 26.05 | -2.66, 10.55 | 56.5 62.0 49.1 | 6498 |
| 180 | -4.92, 2.89 | -3.62, 8.00 | -1.77, 4.05 | 68.5 50.5 40.4 | 4942 |
| 190 | -1.32, 0.82 | 0.04, 4.45 | 0.54, 1.79 | 57.8 29.0 13.3 | 2784 |
| 200 | 0.38, 0.47 | -0.50, 1.53 | 1.66, 1.05 | 6.7 27.3 4.8 | 1467 |
| 210 | 1.54, 0.46 | 0.96, 1.59 | 1.74, 2.07 | 1.9 9.3 10.8 | 1363 |
| 220 | 2.55, 0.53 | 1.39, 1.12 | 2.19, 1.24 | 5.8 5.0 6.8 | 934 |
| 230 | 3.89, 1.74 | 3.00, 0.66 | 4.11, 2.57 | 13.2 7.8 16.0 | 1180 |
| 240 | 3.32, 1.38 | 4.73, 1.29 | 2.37, 1.35 | 10.5 14.7 7.7 | 1093 |
| 250 | 4.10, 3.08 | 3.53, 2.64 | 4.90, 2.58 | 17.6 15.1 17.7 | 2036 |
| 260 | -0.50, 3.32 | 5.31, 2.45 | -0.65, 3.44 | 29.1 18.4 30.7 | 3646 |
| 270 | 0.21, 1.62 | 7.62, 7.54 | 0.64, 1.21 | 15.7 31.9 8.4 | 3047 |
| 280 | 1.19, 0.47 | -6.16, 6.88 | 1.64, 0.43 | 1.3 61.0 2.1 | 3697 |
| 290 | 1.94, 0.24 | -2.17, 1.31 | 2.37, 0.25 | 2.9 61.1 4.6 | 2071 |
| 300 | 2.44, 0.19 | -0.34, 0.56 | 2.91, 0.22 | 4.9 35.3 6.9 | 1040 |
| 310 | 2.86, 0.18 | 0.64, 0.34 | 3.41, 0.24 | 6.6 2.1 8.9 | 416 |
| 320 | 3.26, 0.20 | 1.31, 0.27 | 3.98, 0.32 | 8.3 0.8 11.1 | 335 |
| 330 | 3.73, 0.27 | 1.89, 0.28 | 4.81, 0.63 | 10.2 2.7 14.2 | 436 |
| 340 | 4.40, 0.51 | 2.49, 0.59 | 5.92, 2.62 | 12.7 5.7 20.0 | 1185 |
| 350 | 5.51, 1.32 | 2.75, 1.09 | 3.75, 2.46 | 17.0 7.9 15.0 | 1774 |
| 360 | 3.91, 5.57 | 1.66, 1.30 | 3.29, 3.79 | 25.5 6.2 19.2 | 3930 |
| 370 | 2.02, 3.21 | 1.74, 0.79 | 1.67, 3.91 | 16.9 3.7 20.8 | 3674 |
| 380 | 1.36, 1.34 | 2.26, 0.42 | 1.13, 1.43 | 6.4 4.4 7.5 | 1992 |
| 390 | 2.27, 1.17 | 2.62, 0.50 | 2.16, 1.34 | 6.7 6.0 7.2 | 1582 |
| 400 | 1.75, 1.17 | 3.14, 0.64 | 1.32, 1.37 | 5.6 8.3 6.7 | 1913 |
| 410 | 2.40, 0.80 | 3.82, 1.97 | 1.99, 0.66 | 5.8 13.6 4.0 | 1678 |
| 420 | 2.28, 0.59 | 1.69, 1.54 | 2.14, 0.44 | 4.9 7.6 4.0 | 1565 |
| 430 | 2.92, 0.56 | 2.84, 0.98 | 2.64, 0.33 | 7.3 7.9 5.8 | 993 |
| 440 | 2.86, 1.70 | 3.72, 2.84 | 3.04, 0.77 | 10.3 16.2 8.1 | 2570 |
| 450 | 1.82, 0.77 | -0.33, 3.01 | 2.16, 0.83 | 3.8 26.9 5.1 | 3492 |
| 460 | 2.25, 0.26 | 0.37, 0.74 | 2.45, 0.25 | 4.1 8.3 5.0 | 1245 |
| 470 | 2.55, 0.15 | 1.05, 0.32 | 2.73, 0.14 | 5.3 0.6 6.1 | 473 |
| 480 | 2.75, 0.11 | 1.43, 0.18 | 2.93, 0.10 | 6.2 0.9 6.9 | 278 |
| 490 | 2.91, 0.09 | 1.69, 0.12 | 3.09, 0.09 | 6.8 1.7 7.5 | 202 |
| 500 | 3.05, 0.08 | 1.87, 0.09 | 3.22, 0.08 | 7.4 2.4 8.1 | 166 |
| 510 | 3.17, 0.07 | 2.01, 0.08 | 3.35, 0.08 | 7.9 3.0 8.6 | 147 |
| 520 | 3.28, 0.07 | 2.13, 0.06 | 3.47, 0.08 | 8.3 3.5 9.1 | 138 |
| 530 | 3.39, 0.07 | 2.24, 0.06 | 3.59, 0.08 | 8.8 3.9 9.6 | 134 |
| 540 | 3.49, 0.07 | 2.33, 0.05 | 3.71, 0.09 | 9.2 4.3 10.0 | 135 |
| 550 | 3.60, 0.08 | 2.41, 0.05 | 3.84, 0.09 | 9.6 4.7 10.5 | 140 |
| 560 | 3.71, 0.08 | 2.49, 0.05 | 3.97, 0.10 | 10.0 5.0 11.0 | 148 |
| 570 | 3.83, 0.09 | 2.57, 0.05 | 4.11, 0.12 | 10.5 5.4 11.5 | 161 |
| 580 | 3.96, 0.10 | 2.64, 0.05 | 4.27, 0.13 | 11.0 5.7 12.1 | 179 |
| 590 | 4.10, 0.12 | 2.72, 0.06 | 4.45, 0.15 | 11.5 6.0 12.7 | 203 |
| 600 | 4.25, 0.14 | 2.80, 0.06 | 4.66, 0.18 | 12.0 6.4 13.5 | 236 |
| 610 | 4.43, 0.16 | 2.89, 0.07 | 4.91, 0.23 | 12.7 6.7 14.3 | 282 |
| 620 | 4.64, 0.20 | 2.99, 0.09 | 5.22, 0.29 | 13.4 7.2 15.3 | 349 |
| 630 | 4.90, 0.25 | 3.11, 0.11 | 5.62, 0.40 | 14.3 7.7 16.6 | 452 |
| 640 | 5.23, 0.33 | 3.27, 0.15 | 6.17, 0.59 | 15.4 8.3 18.3 | 626 |
| 650 | 5.67, 0.48 | 3.48, 0.25 | 6.98, 0.99 | 16.8 9.2 20.6 | 965 |
| 660 | 6.30, 0.82 | 3.81, 0.52 | 8.25, 2.09 | 18.7 10.6 24.3 | 1818 |
| 670 | 6.90, 1.89 | 3.97, 1.51 | 8.94, 6.02 | 21.2 12.8 30.4 | 4738 |
| 680 | 6.08, 2.32 | 2.30, 1.62 | 2.60, 6.59 | 19.9 8.8 29.5 | 7021 |
| 690 | 7.32, 2.21 | 2.45, 0.64 | 3.56, 3.17 | 22.5 5.6 17.1 | 4001 |
| 700 | 9.25, 4.55 | 2.88, 0.51 | 5.79, 3.95 | 28.8 7.1 22.6 | 4863 |
| 710 | 6.04, 10.16 | 2.97, 0.72 | 3.95, 7.62 | 36.4 7.8 31.4 | 10203 |
| 720 | 2.79, 7.52 | 3.05, 0.52 | 2.00, 5.14 | 32.0 7.8 25.4 | 9319 |
| 730 | -0.18, 8.37 | 3.47, 0.57 | 1.91, 5.50 | 39.7 9.4 26.9 | 11063 |
| 740 | -0.86, 4.09 | 3.95, 1.02 | 1.77, 5.90 | 33.6 11.8 28.5 | 10301 |
| 750 | 1.05, 3.71 | 4.13, 2.14 | -1.14, 4.90 | 21.6 14.8 36.7 | 10849 |
| 760 | 0.08, 4.63 | 2.22, 3.19 | -0.05, 3.09 | 29.4 16.6 24.8 | 11695 |
| 770 | -0.58, 4.39 | 1.30, 1.65 | 0.05, 4.29 | 32.3 8.6 28.5 | 11839 |
| 780 | -1.99, 2.58 | 1.76, 0.82 | -1.87, 2.69 | 45.5 3.9 43.7 | 11519 |
| 790 | -1.14, 1.14 | 2.31, 0.65 | -1.08, 1.20 | 45.8 5.1 43.4 | 8421 |
| 800 | -0.37, 0.66 | 2.70, 0.84 | -0.36, 0.76 | 33.6 7.0 30.6 | 5975 |
| 810 | 0.17, 0.47 | 3.05, 1.10 | 0.10, 0.54 | 13.0 8.9 15.3 | 4043 |
| 820 | 0.53, 0.43 | 3.17, 2.17 | 0.46, 0.47 | 3.9 12.8 5.2 | 4027 |
| 830 | 0.73, 0.39 | 1.72, 2.71 | 0.63, 0.41 | 1.7 14.6 2.6 | 4629 |
| 840 | 0.90, 0.37 | 1.01, 2.11 | 0.81, 0.28 | 0.9 12.7 0.8 | 4076 |
| 850 | 0.99, 0.26 | 0.51, 1.20 | 1.00, 0.20 | 0.4 9.4 0.2 | 3049 |
| 860 | 1.16, 0.17 | 0.85, 0.54 | 1.17, 0.15 | 0.3 2.0 0.3 | 1527 |
| 870 | 1.31, 0.13 | 1.17, 0.30 | 1.31, 0.12 | 0.5 0.6 0.5 | 885 |
| 880 | 1.44, 0.10 | 1.40, 0.19 | 1.43, 0.10 | 0.9 0.8 0.8 | 608 |
| 890 | 1.54, 0.09 | 1.56, 0.14 | 1.54, 0.08 | 1.2 1.3 1.2 | 459 |
| 900 | 1.63, 0.07 | 1.68, 0.10 | 1.63, 0.07 | 1.5 1.7 1.5 | 367 |
| 910 | 1.71, 0.06 | 1.77, 0.08 | 1.71, 0.06 | 1.8 2.0 1.8 | 304 |
| 920 | 1.78, 0.06 | 1.85, 0.07 | 1.78, 0.06 | 2.1 2.3 2.0 | 258 |
| 930 | 1.85, 0.05 | 1.91, 0.05 | 1.84, 0.05 | 2.3 2.6 2.3 | 223 |
| 940 | 1.90, 0.05 | 1.97, 0.05 | 1.90, 0.05 | 2.6 2.8 2.5 | 196 |
| 950 | 1.96, 0.04 | 2.01, 0.04 | 1.95, 0.04 | 2.8 3.0 2.7 | 174 |
| 960 | 2.00, 0.04 | 2.05, 0.03 | 2.00, 0.04 | 3.0 3.2 2.9 | 156 |
| 970 | 2.04, 0.03 | 2.09, 0.03 | 2.04, 0.03 | 3.1 3.3 3.1 | 142 |
| 980 | 2.08, 0.03 | 2.12, 0.03 | 2.08, 0.03 | 3.3 3.5 3.3 | 129 |
| 990 | 2.12, 0.03 | 2.15, 0.02 | 2.12, 0.03 | 3.5 3.6 3.4 | 118 |

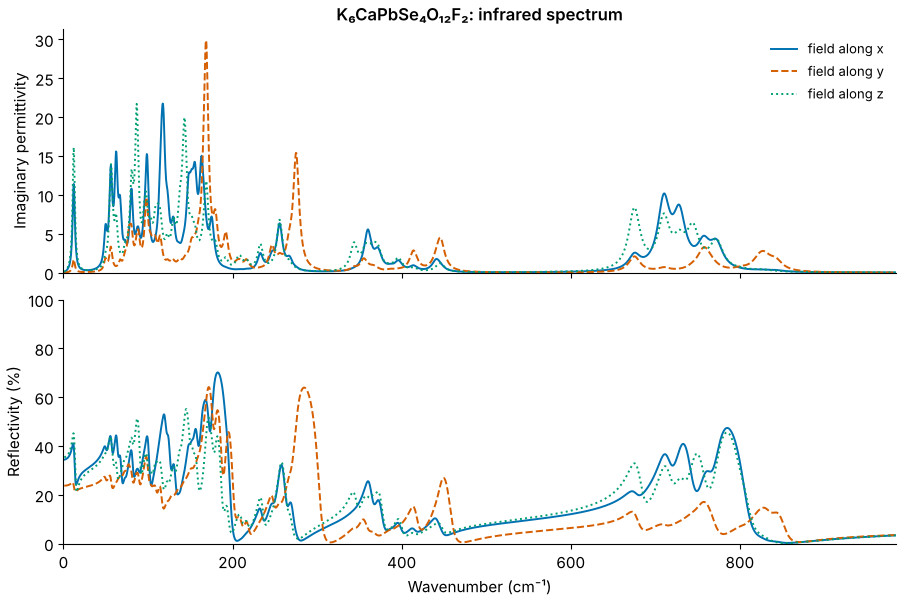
The imaginary permittivity (top) and the reflectivity at normal incidence (bottom) of polymorph F1 of K6CaPbSe4O12F2, for light polarised along each Cartesian axis. Each line has an assumed width of 3 cm⁻¹ plus 2% of its frequency.

Without damping, the widest bands of negative permittivity are 773–801 cm⁻¹ along x; 275–303 cm⁻¹ along y; 773–799 cm⁻¹ along z.

## Error bars

The whole strength is 10994 ± 617 km/mol per formula unit. Worked out again, it changes by 616.5 with the Born charges raised by the program's estimate of their error.

The error bars are numerical, and rounded up. They leave out the functional's own error, which is usually the larger, and all effects of temperature.

## Limits

Widths are assumed. Overtones, combinations, free carriers and the shifts that a powder's grains cause are left out.
